# The orderings of NaInAgHgO2 on framework F1

The nominal charges in NaInAgHgO2 are Na +1, In +1, Ag +1, Hg +1 and O -2. This lists ways in which its elements can be arranged on one framework, each relaxed, atoms and cell together. These energies come from a learned interatomic potential, not from DFT, and are for static structures at zero pressure.

Framework F1 was taken from state S2. In its cell of 36 atoms, Na, Ag, In and Hg share sites, which gives 2308743493056 arrangements. With the shared sites taken as alike it has space group Cm, and 2 symmetry operations map the cell on itself. 2805 distinct ones were relaxed. A lattice cluster expansion proposed most of them, by importance sampling, but every energy is the potential's own. In 1297 the atoms left the framework as they relaxed. Most random orderings don't keep this framework.

The mean cell, in Å and degrees: a 3.197, b 8.526, c 20.749, α 83.5, β 94.4, γ 100.8
Its other atoms, in fractional coordinates:
O 0.125 0.334 0.917
O 0.294 0.519 0.069
O 0.111 0.044 0.179
O 0.644 0.480 0.807
O 0.460 0.005 0.916
O 0.629 0.189 0.069
O 0.449 0.720 0.178
O 0.970 0.137 0.804
O 0.795 0.672 0.918
O 0.961 0.855 0.066
O 0.782 0.383 0.181
O 0.306 0.810 0.802
The shared sites:
1 0.710 0.426 0.993
2 0.765 0.034 0.497
3 0.398 0.061 0.735
4 0.200 0.123 0.277
5 0.217 0.571 0.862
6 0.206 0.285 0.127
7 0.649 0.928 0.370
8 0.041 0.408 0.674
9 0.045 0.098 0.991
10 0.110 0.752 0.469
11 0.717 0.698 0.735
12 0.943 0.404 0.482
13 0.550 0.243 0.858
14 0.537 0.952 0.122
15 0.481 0.585 0.376
16 0.226 0.848 0.604
17 0.377 0.762 0.993
18 0.394 0.198 0.589
19 0.017 0.784 0.249
20 0.850 0.407 0.294
21 0.884 0.906 0.862
22 0.871 0.618 0.124
23 0.311 0.222 0.399
24 0.576 0.582 0.570

Each line gives the elements on the shared sites in that order, the space group before relaxing if it isn't P1, the number of arrangements that symmetry makes the same as this one, the relaxed volume in Å³/atom, and the energy in meV per atom above the lowest state of NaInAgHgO2 that the search found. These are the 100 lowest of the 2805, in no order.

Na Ag Na Ag In In Hg Na Na Ag Hg Ag In In Hg Ag Na Hg Na Ag In In Hg Hg, Cm, ×1, 15.24, +4.4
Na Ag Na Ag In In Hg Hg Na Ag Na Ag In In Hg Hg Na Ag Na Hg In In Hg Ag, Cm, ×1, 15.32, +4.0
Na Ag Na Ag In In Ag Hg Na Ag Na Ag In In Hg Hg Na Hg Na Ag In In Hg Hg, Cm, ×1, 15.36, +4.1
Na Ag Na Ag In In Hg Hg Na Hg Na Ag In In Ag Hg Na Hg Na Hg In In Ag Ag, Cm, ×1, 15.31, +2.5
Na Ag Na Ag In In Hg Hg Na Hg Na Ag In In Hg Hg Na Ag Na Ag In In Ag Hg, Cm, ×1, 15.33, +3.6
Na Ag Ag Ag In In Hg Na Na Ag Na Ag In In Hg Hg Na Hg Na Hg In In Ag Hg, Cm, ×1, 15.20, +4.9
Na Ag Na Hg In In Ag Hg Na Ag Na Ag In In Hg Hg Na Hg Na Ag In In Hg Ag, Cm, ×1, 15.34, +4.3
Na Ag Na Ag In In Ag Hg Na Hg Na Hg In In Hg Hg Na Hg Na Ag In In Ag Ag, Cm, ×1, 15.40, +4.0
Na Ag Ag Ag In In Hg Na Na Ag Na Hg In In Hg Hg Na Hg Na Ag In In Ag Hg, Cm, ×1, 15.22, +4.8
Na Ag Na Ag In In Hg Hg Na Ag Na Hg In In Hg Hg Na Ag Na Ag In In Hg Ag, Cm, ×1, 15.29, +2.9
Na Ag Na Ag In In Hg Hg Na Ag Na Ag In In Hg Hg Na Hg Ag Na In In Hg Ag, Cm, ×1, 15.27, +3.4, left the framework
Na Ag Na Hg In In Hg Na Na Ag Ag Ag In In Hg Hg Na Hg Na Ag In In Ag Hg, Cm, ×1, 15.18, +3.6
Na Ag Na Ag In In Hg Hg Na Ag Ag Hg In In Hg Hg Na Hg Na Na In In Ag Ag, Cm, ×1, 15.17, +4.3
Na Ag Na Hg In In Ag Hg Na Ag Na Hg In In Hg Hg Na Ag Na Ag In In Ag Hg, Cm, ×1, 15.32, +2.9
Na Hg Na Hg In In Ag Hg Na Ag Na Hg In In Hg Hg Na Ag Na Ag In In Ag Ag, Cm, ×1, 15.34, +1.1
Na Ag Hg Ag In In Hg Na Na Ag Na Ag In In Ag Hg Na Hg Na Hg In In Ag Hg, Cm, ×1, 15.31, +4.8
Na Ag Na Hg In In Hg Ag Na Ag Ag Hg In In Hg Hg Na Hg Na Na In In Ag Ag, Cm, ×1, 15.35, +2.9, left the framework
Na Hg Na Ag In In Hg Hg Na Ag Na Ag In In Hg Hg Na Hg Na Ag In In Ag Ag, Cm, ×1, 15.35, +2.2
Na Ag Na Ag In In Hg Hg Na Ag Na Ag In In Hg Hg Na Hg Na Ag In In Ag Hg, Cm, ×1, 15.34, +2.1
Na Hg Na Ag In In Ag Hg Na Ag Na Ag In In Hg Hg Na Ag Na Hg In In Ag Hg, Cm, ×1, 15.35, +4.1
Na Hg Na Ag In In Hg Hg Na Ag Na Ag In In Ag Hg Na Ag Na Hg In In Ag Hg, Cm, ×1, 15.33, +2.6
Na Ag Na Hg In In Hg Hg Na Ag Na Ag In In Hg Hg Na Hg Na Ag In In Ag Ag, Cm, ×1, 15.33, +2.0
Na Ag Na Ag In In Ag Hg Na Hg Na Ag In In Hg Hg Na Ag Na Ag In In Hg Hg, Cm, ×1, 15.31, +4.3
Na Ag Na Ag In In Ag Hg Na Hg Na Ag In In Ag Hg Na Hg Na Hg In In Hg Ag, Cm, ×1, 15.32, +4.5
Na Ag Na Hg In In Ag Hg Na Ag Na Ag In In Hg Hg Na Ag Na Hg In In Ag Hg, Cm, ×1, 15.35, +4.8
Na Ag Na Hg In In Hg Hg Na Ag Na Ag In In Hg Hg Na Ag Na Ag In In Ag Hg, Cm, ×1, 15.32, +2.7
Na Ag Na Ag In In Ag Hg Na Hg Na Ag In In Hg Hg Na Hg Na Ag In In Hg Ag, Cm, ×1, 15.33, +3.2
Na Ag Na Ag In In Ag Hg Na Hg Na Hg In In Hg Hg Na Ag Ag Na In In Hg Ag, Cm, ×1, 15.26, +4.9
Na Hg Na Hg In In Hg Hg Na Ag Na Ag In In Hg Hg Na Ag Na Ag In In Ag Ag, Cm, ×1, 15.34, +3.6
Na Ag Ag Ag In In Hg Na Na Ag Na Ag In In Hg Hg Na Hg Na Ag In In Hg Hg, Cm, ×1, 15.19, +4.8
Na Ag Na Hg In In Ag Hg Na Ag Na Ag In In Hg Hg Na Hg Na Hg In In Ag Ag, Cm, ×1, 15.36, +4.6
Na Ag Na Hg In In Hg Hg Na Ag Na Ag In In Ag Hg Na Hg Na Hg In In Ag Ag, Cm, ×1, 15.34, +4.4
Na Hg Na Ag In In Hg Hg Na Ag Na Ag In In Hg Hg Na Ag Na Ag In In Ag Hg, Cm, ×1, 15.31, +1.9
Na Hg Na Ag In In Hg Na Na Ag Hg Ag In In Hg Ag Na Hg Na Hg In In Ag Ag, Cm, ×1, 15.27, +4.7
Na Ag Na Ag In In Ag Hg Na Ag Na Ag In In Hg Hg Na Hg Na Hg In In Ag Hg, Cm, ×1, 15.37, +4.8
Na Ag Na Ag In In Hg Hg Na Ag Na Ag In In Ag Hg Na Hg Na Hg In In Ag Hg, Cm, ×1, 15.34, +2.5
Na Hg Na Ag In In Hg Hg Na Ag Na Ag In In Ag Hg Na Hg Na Hg In In Ag Ag, Cm, ×1, 15.36, +2.3
Na Hg Na Ag In In Ag Hg Na Ag Na Ag In In Hg Hg Na Hg Na Hg In In Ag Ag, Cm, ×1, 15.37, +4.6
Na Ag Na Ag In In Hg Hg Na Ag Na Hg In In Hg Hg Na Ag Na Hg In In Ag Ag, Cm, ×1, 15.29, +1.0
Na Ag Na Ag In In Ag Hg Na Ag Na Ag In In Hg Hg Na Hg Hg Na In In Hg Ag, Cm, ×1, 15.29, +4.0
Na Hg Na Ag In In Ag Hg Na Ag Na Hg In In Hg Hg Na Hg Na Ag In In Ag Ag, Cm, ×1, 15.44, +3.9
Na Ag Hg Ag In In Hg Na Na Ag Na Ag In In Hg Hg Na Hg Na Ag In In Ag Hg, Cm, ×1, 15.30, +4.1
Na Ag Na Hg In In Ag Hg Na Ag Na Hg In In Hg Hg Na Hg Na Ag In In Ag Ag, Cm, ×1, 15.36, +1.2
Na Ag Na Hg In In Ag Hg Na Hg Na Hg In In Hg Hg Na Ag Na Ag In In Ag Ag, Cm, ×1, 15.32, +2.2
Na Ag Na Ag In In Hg Hg Na Ag Na Hg In In Ag Hg Na Ag Na Hg In In Hg Ag, Cm, ×1, 15.30, +2.8
Na Ag Na Hg In In Hg Hg Na Ag Ag Hg In In Hg Hg Na Ag Na Na In In Ag Ag, Cm, ×1, 15.33, +3.7
Na Ag Na Ag In In Hg Hg Na Hg Na Ag In In Ag Hg Na Ag Na Hg In In Ag Hg, Cm, ×1, 15.32, +3.6
Na Ag Na Ag In In Hg Hg Na Hg Na Ag In In Hg Hg Na Hg Na Ag In In Ag Ag, Cm, ×1, 15.33, +2.5
Na Ag Na Ag In In Ag Hg Na Ag Na Hg In In Hg Hg Na Hg Ag Na In In Hg Ag, Cm, ×1, 15.33, +4.8, left the framework
Na Hg Na Ag In In Ag Hg Na Ag Na Ag In In Hg Hg Na Ag Na Ag In In Hg Hg, Cm, ×1, 15.38, +4.6
Na Ag Na Ag In In Hg Hg Na Hg Na Hg In In Hg Hg Na Ag Na Ag In In Ag Ag, Cm, ×1, 15.30, +2.7
Na Ag Na Ag In In Ag Hg Na Hg Na Ag In In Ag Hg Na Ag Hg Na In In Hg Hg, Cm, ×1, 15.28, +3.9
Na Ag Na Ag In In Hg Na Na Ag Ag Ag In In Hg Hg Na Hg Na Hg In In Ag Hg, Cm, ×1, 15.16, +2.7
Na Ag Na Ag In In Ag Hg Na Ag Na Hg In In Hg Hg Na Hg Na Ag In In Hg Ag, Cm, ×1, 15.35, +4.5
Na Ag Na Ag In In Ag Hg Na Ag Na Ag In In Hg Hg Na Hg Na Hg In In Hg Ag, Cm, ×1, 15.34, +3.8
Na Ag Na Ag In In Hg Hg Na Ag Na Ag In In Ag Hg Na Hg Na Hg In In Hg Ag, Cm, ×1, 15.33, +0.2
Na Ag Na Hg In In Ag Hg Na Hg Ag Ag In In Hg Hg Na Ag Na Na In In Hg Ag, Cm, ×1, 15.26, +4.1
Na Ag Na Ag In In Hg Na Na Ag Hg Hg In In Hg Hg Na Hg Na Ag In In Ag Ag, Cm, ×1, 15.35, +2.9, left the framework
Na Ag Na Hg In In Ag Hg Na Hg Na Ag In In Hg Hg Na Hg Na Ag In In Ag Ag, Cm, ×1, 15.36, +1.8
Na Ag Na Hg In In Ag Ag Na Ag Ag Ag In In Hg Hg Na Hg Na Na In In Hg Hg, Cm, ×1, 15.24, +4.5
Na Hg Na Ag In In Hg Hg Na Ag Na Ag In In Hg Hg Na Ag Na Ag In In Hg Ag, Cm, ×1, 15.34, +4.6
Na Ag Na Ag In In Hg Hg Na Ag Na Ag In In Hg Hg Na Ag Na Ag In In Hg Hg, Cm, ×1, 15.28, +2.1
Na Ag Na Ag In In Hg Hg Na Hg Na Ag In In Hg Hg Na Ag Na Hg In In Ag Ag, Cm, ×1, 15.34, +4.9
Na Ag Na Ag In In Hg Ag Na Ag Na Ag In In Hg Hg Na Hg Na Hg In In Ag Hg, Cm, ×1, 15.17, +4.9
Na Ag Na Ag In In Hg Na Na Ag Ag Hg In In Hg Hg Na Hg Na Ag In In Ag Hg, Cm, ×1, 15.19, +3.1
Na Hg Na Ag In In Hg Na Na Ag Hg Ag In In Ag Ag Na Hg Na Hg In In Ag Hg, Cm, ×1, 15.26, +4.1
Na Ag Na Ag In In Hg Hg Na Ag Na Ag In In Hg Hg Na Hg Na Hg In In Ag Ag, Cm, ×1, 15.31, +0.7
Na Hg Na Hg In In Ag Hg Na Ag Na Ag In In Hg Hg Na Ag Na Ag In In Ag Hg, Cm, ×1, 15.35, +1.8
Na Ag Na Ag In In Hg Hg Na Hg Na Ag In In Ag Hg Na Ag Na Hg In In Hg Ag, Cm, ×1, 15.32, +3.6
Na Ag Na Hg In In Hg Hg Na Ag Na Hg In In Ag Hg Na Ag Na Hg In In Ag Ag, Cm, ×1, 15.30, +4.1
Na Ag Na Ag In In Hg Na Na Ag Ag Ag In In Ag Hg Na Hg Na Hg In In Hg Hg, Cm, ×1, 15.17, +3.7
Na Ag Na Ag In In Ag Hg Na Hg Na Ag In In Hg Hg Na Hg Ag Na In In Hg Ag, Cm, ×1, 15.27, +2.3
Na Ag Na Ag In In Hg Na Na Ag Na Hg In In Ag Hg Na Hg Ag Hg In In Ag Hg, Cm, ×1, 15.17, +4.9
Na Hg Na Ag In In Ag Hg Na Ag Na Hg In In Hg Hg Na Ag Na Hg In In Ag Ag, Cm, ×1, 15.35, +4.2
Na Hg Na Ag In In Hg Hg Na Ag Na Hg In In Ag Hg Na Ag Na Hg In In Ag Ag, Cm, ×1, 15.29, +1.6
Na Ag Na Ag In In Ag Hg Na Ag Na Hg In In Hg Hg Na Ag Na Hg In In Ag Hg, Cm, ×1, 15.32, +4.6
Na Ag Na Ag In In Hg Hg Na Ag Na Hg In In Hg Hg Na Hg Na Ag In In Ag Ag, Cm, ×1, 15.34, 0.0
Na Ag Na Ag In In Ag Hg Na Ag Na Hg In In Hg Hg Na Hg Na Hg In In Ag Ag, Cm, ×1, 15.36, +3.3
Na Ag Na Ag In In Hg Hg Na Ag Na Hg In In Ag Hg Na Hg Na Hg In In Ag Ag, Cm, ×1, 15.31, 0.0
Na Ag Na Ag In In Hg Hg Na Ag Na Hg In In Hg Hg Na Ag Na Ag In In Ag Hg, Cm, ×1, 15.29, +1.3
Na Hg Na Ag In In Hg Hg Na Ag Na Hg In In Hg Hg Na Ag Na Ag In In Ag Ag, Cm, ×1, 15.31, +1.5
Na Ag Na Ag In In Ag Hg Na Hg Na Ag In In Hg Hg Na Ag Ag Na In In Hg Hg, Cm, ×1, 15.27, +3.0, left the framework
Na Ag Na Hg In In Hg Hg Na Ag Na Hg In In Hg Hg Na Ag Na Ag In In Ag Ag, Cm, ×1, 15.31, +1.8
Na Ag Na Ag In In Hg Na Na Ag Ag Ag In In Hg Hg Na Hg Na Ag In In Hg Hg, Cm, ×1, 15.15, +3.2
Na Ag Na Ag In In Hg Hg Na Hg Na Ag In In Hg Hg Na Ag Na Ag In In Hg Ag, Cm, ×1, 15.30, +4.3
Na Hg Na Hg In In Ag Hg Na Ag Na Ag In In Hg Hg Na Hg Na Ag In In Ag Ag, Cm, ×1, 15.37, +2.0
Na Ag Na Hg In In Ag Hg Na Ag Na Ag In In Hg Hg Na Hg Na Ag In In Ag Hg, Cm, ×1, 15.38, +3.0
Na Hg Na Ag In In Hg Hg Na Ag Na Ag In In Hg Hg Na Ag Na Hg In In Ag Ag, Cm, ×1, 15.33, +2.6
Na Ag Na Ag In In Hg Hg Na Ag Na Ag In In Hg Hg Na Ag Na Hg In In Ag Hg, Cm, ×1, 15.30, +1.0
Na Ag Na Ag In In Hg Na Na Ag Ag Hg In In Ag Hg Na Hg Na Hg In In Ag Hg, Cm, ×1, 15.16, +3.7
Na Ag Na Ag In In Hg Hg Na Ag Na Ag In In Ag Hg Na Ag Na Hg In In Hg Hg, Cm, ×1, 15.31, +2.2
Na Ag Na Ag In In Ag Hg Na Ag Na Ag In In Hg Hg Na Ag Na Hg In In Hg Hg, Cm, ×1, 15.32, +4.6
Na Ag Na Ag In In Hg Na Na Ag Hg Hg In In Ag Hg Na Hg Na Hg In In Ag Ag, Cm, ×1, 15.33, +3.7
Na Ag Na Hg In In Ag Hg Na Hg Na Ag In In Hg Hg Na Ag Na Ag In In Ag Hg, Cm, ×1, 15.34, +3.1
Na Hg Na Hg In In Ag Hg Na Hg Na Ag In In Hg Hg Na Ag Na Ag In In Ag Ag, Cm, ×1, 15.35, +3.8
Na Ag Na Ag In In Hg Hg Na Ag Na Ag In In Hg Hg Na Hg Na Ag In In Hg Ag, Cm, ×1, 15.30, +0.9
Na Hg Na Ag In In Ag Hg Na Ag Na Ag In In Hg Hg Na Hg Ag Na In In Hg Ag, Cm, ×1, 15.32, +2.8, left the framework
Na Ag Na Ag In In Ag Hg Na Ag Na Ag In In Hg Hg Na Hg Ag Na In In Hg Hg, Cm, ×1, 15.31, +3.1, left the framework
Na Ag Na Ag In In Hg Ag Na Ag Ag Hg In In Hg Hg Na Hg Na Na In In Hg Ag, Cm, ×1, 15.18, +3.1
Na Ag Na Ag In In Hg Hg Na Hg Na Hg In In Ag Hg Na Ag Na Hg In In Ag Ag, Cm, ×1, 15.27, +2.8

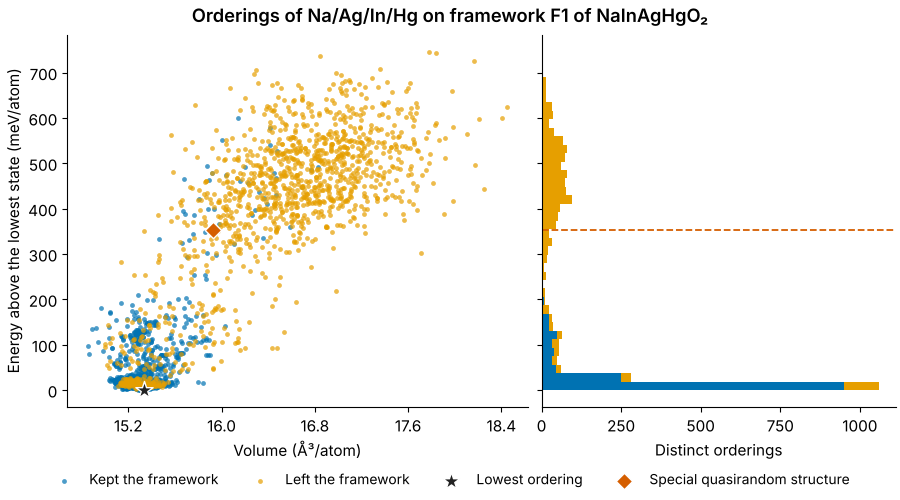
A sample of 2,805 orderings of Na/Ag/In/Hg in the 36-atom cell of framework F1, weighted towards low energies, lies from 0.0 to +746.4 meV/atom once relaxed. The special quasirandom structure lies at +352.2. In 1,297 the atoms left the framework.
